# Work function: Na4Tl2Zn12Ag3Hg3Au36, polymorph F1

The slabs' levels are VASP's, in r²SCAN+rVV10.

The nominal charges in Na4Tl2Zn12Ag3Hg3Au36 are Na +1, Tl +1, Zn +2, Ag +1, Hg +1 and Au -1.

## Set-up

The slabs are cut from F1-1, the ordering of polymorph F1 that stands for the most weight at 300 K, 83%. The slabs are those of the surface energies, with the same indices.

As it is calculated here, without spin or U, the crystal is a metal, so it has a work function and no band edges. That is the energy from the Fermi level to the vacuum just outside a face.

## The (110) face

The slab has 120 atoms in 2 repeats of the crystal, and as cut is 14.1 Å thick. No thicker one was run in DFT.

This is VASP's electrostatic energy of an electron, averaged over planes, on the slab's own zero. Each pair is a height above the slab's middle in Å and the energy in eV.

```
−13.96 6.751; −13.46 6.751; −12.96 6.751; −12.46 6.750; −11.96 6.750; −11.46 6.749; −10.96 6.749; −10.46 6.748; −9.96 6.745; −9.46 6.737; −8.96 6.705; −8.46 6.574; −7.96 6.028; −7.46 3.617; −6.96 −2.391; −6.46 −9.769; −5.96 −11.458; −5.46 −6.108; −4.96 −2.481; −4.46 −4.071; −3.96 −6.038; −3.46 −8.529; −2.96 −7.659; −2.46 −5.224; −1.96 −4.581; −1.46 −4.713; −0.96 −4.837; −0.46 −4.544; 0.04 −4.488; 0.54 −4.359; 1.04 −5.351; 1.54 −8.887; 2.04 −9.101; 2.54 −4.439; 3.04 −2.665; 3.54 −5.131; 4.04 −10.142; 4.54 −8.405; 5.04 −3.732; 5.54 −3.331; 6.04 −3.625; 6.54 −4.964; 7.04 −4.113; 7.54 0.582; 8.04 3.566; 8.54 4.916; 9.04 5.342; 9.54 5.464; 10.04 5.500; 10.54 5.510; 11.04 5.512; 11.54 5.512; 12.04 5.512; 12.54 5.512; 13.04 5.512; 13.54 5.512; 14.04 5.512
```

The vacuum level, read 1.5 Å from the cell's edge, is 6.751 eV below the slab and 5.512 above it. It changes by 0.001 eV over the next 0.7 Å inward.

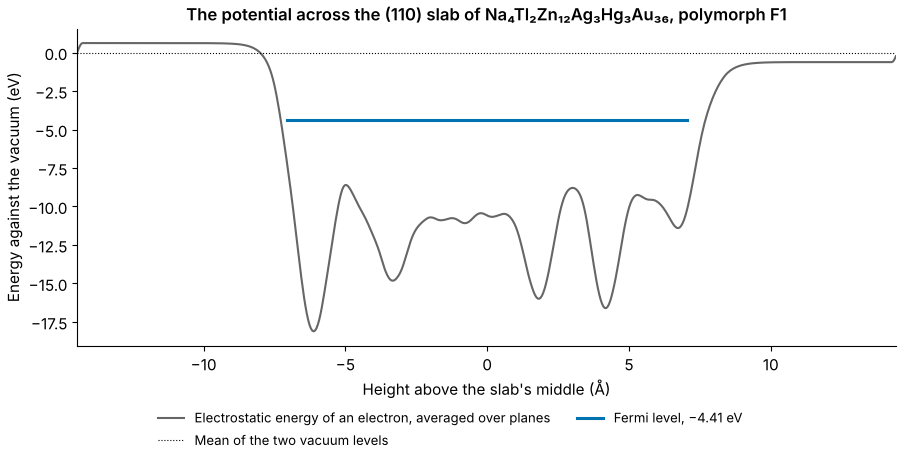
The potential across the (110) slab in r²SCAN+rVV10, with its Fermi level. The step at the cell's edge is the dipole correction.

```
 E-fermi :   1.7198     XC(G=0):  -7.5621     alpha+bet : -5.8613
```

The slab's Fermi level is 1.720 eV, so its work function is 5.03 and 3.79 eV below and above.

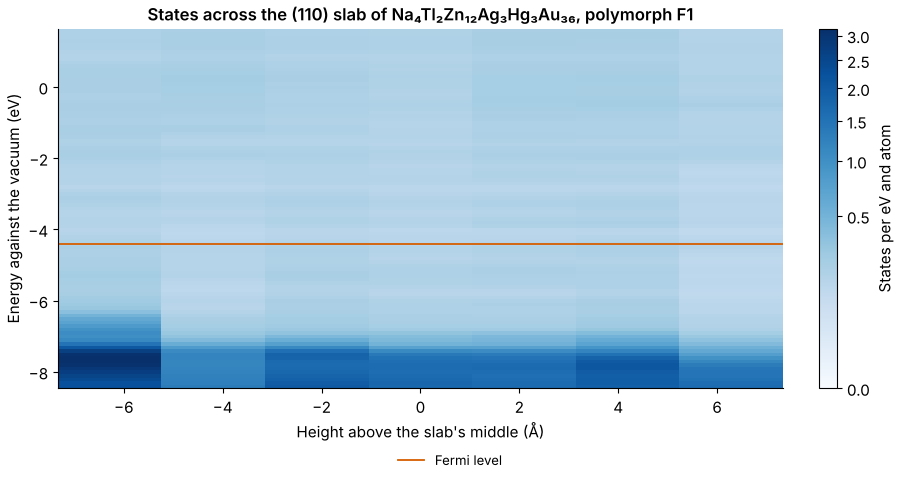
The density of states in slices across the (110) slab in r²SCAN+rVV10, counting only what lies within the atoms' spheres, with each atom shared between its two nearest slices. It comes from a 3×3×1 mesh with each level broadened by a Gaussian of 0.1 eV, so edges are blurred and a wide band can show false dips. The colour scale is stretched at its low end, so that faint states show.

## The (010) face

The slab has 60 atoms in 1 repeat of the crystal, and as cut is 10.2 Å thick. No thicker one was run in DFT.

This is VASP's electrostatic energy of an electron, averaged over planes, on the slab's own zero. Each pair is a height above the slab's middle in Å and the energy in eV.

```
−12.00 4.559; −11.50 4.560; −11.00 4.560; −10.50 4.560; −10.00 4.560; −9.50 4.560; −9.00 4.560; −8.50 4.560; −8.00 4.557; −7.50 4.547; −7.00 4.512; −6.50 4.378; −6.00 3.973; −5.50 3.232; −5.00 0.028; −4.50 −6.762; −4.00 −9.673; −3.50 −6.569; −3.00 −5.274; −2.50 −5.855; −2.00 −5.330; −1.50 −6.052; −1.00 −7.540; −0.50 −7.335; 0.00 −6.762; 0.50 −7.507; 1.00 −7.475; 1.50 −5.922; 2.00 −5.431; 2.50 −5.828; 3.00 −5.205; 3.50 −6.293; 4.00 −9.518; 4.50 −7.278; 5.00 −0.782; 5.50 2.774; 6.00 3.987; 6.50 4.482; 7.00 4.592; 7.50 4.625; 8.00 4.634; 8.50 4.636; 9.00 4.635; 9.50 4.634; 10.00 4.634; 10.50 4.633; 11.00 4.633; 11.50 4.632; 12.00 4.632
```

The vacuum level, read 1.5 Å from the cell's edge, is 4.560 eV below the slab and 4.633 above it. It changes by 0.000 eV over the next 0.7 Å inward.

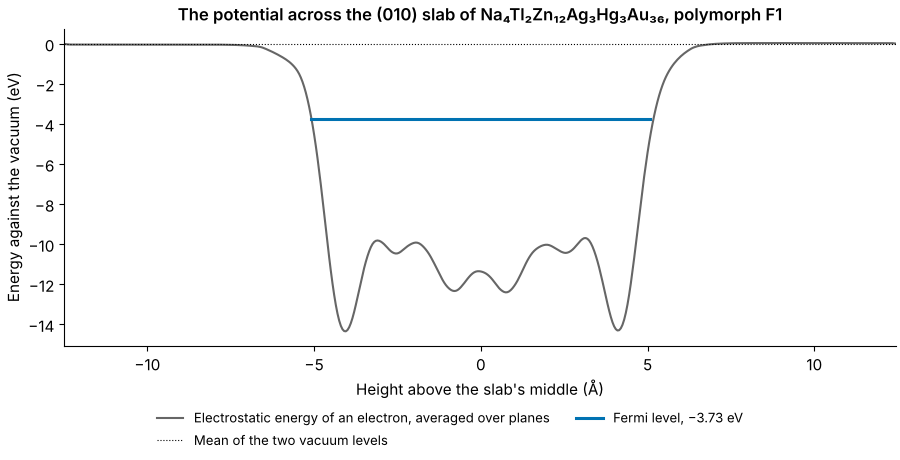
The potential across the (010) slab in r²SCAN+rVV10, with its Fermi level.

At each point of the relaxation the driver returned the mean vacuum level and the Fermi level, in eV.

| Point | Vacuum | Fermi level | Difference |
| --- | --- | --- | --- |
| 1 | 4.590 | 0.862 | 3.728 |
| 2 | 4.596 | 0.863 | 3.733 |

```
 E-fermi :   0.8632     XC(G=0):  -6.3166     alpha+bet : -4.7110
```

The slab's Fermi level is 0.863 eV, so its work function is 3.70 and 3.77 eV below and above.

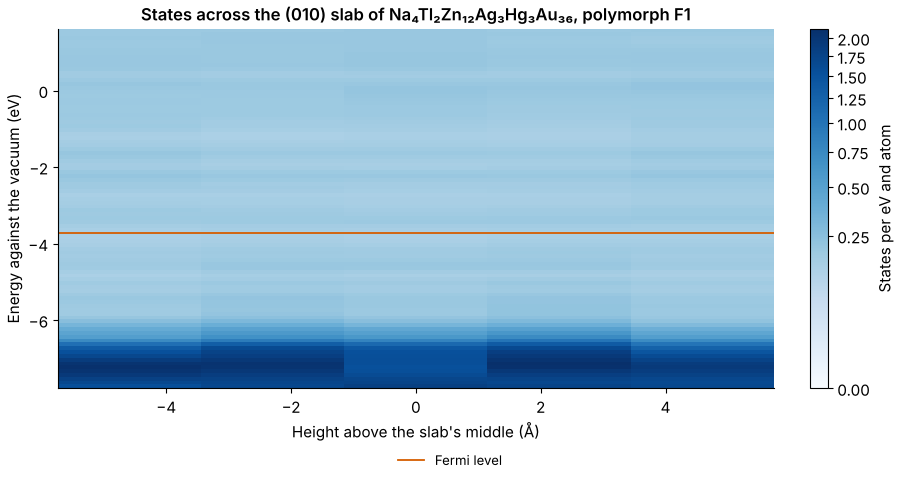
The density of states in slices across the (010) slab in r²SCAN+rVV10, counting only what lies within the atoms' spheres, with each atom shared between its two nearest slices. It comes from a 4×4×1 mesh with each level broadened by a Gaussian of 0.1 eV, so edges are blurred and a wide band can show false dips. The colour scale is stretched at its low end, so that faint states show.

## The (001) face

The slab has 60 atoms in 1 repeat of the crystal, and as cut is 10.8 Å thick. No thicker one was run in DFT.

This is VASP's electrostatic energy of an electron, averaged over planes, on the slab's own zero. Each pair is a height above the slab's middle in Å and the energy in eV.

```
−12.29 5.039; −11.79 5.039; −11.29 5.039; −10.79 5.038; −10.29 5.038; −9.79 5.038; −9.29 5.038; −8.79 5.038; −8.29 5.037; −7.79 5.032; −7.29 5.012; −6.79 4.935; −6.29 4.617; −5.79 3.269; −5.29 −0.724; −4.79 −5.340; −4.29 −6.579; −3.79 −6.502; −3.29 −6.748; −2.79 −5.811; −2.29 −6.026; −1.79 −7.483; −1.29 −7.729; −0.79 −7.382; −0.29 −7.736; 0.21 −7.457; 0.71 −6.187; 1.21 −6.394; 1.71 −7.203; 2.21 −5.938; 2.71 −5.978; 3.21 −8.141; 3.71 −7.389; 4.21 −4.285; 4.71 −2.222; 5.21 −0.457; 5.71 2.001; 6.21 3.573; 6.71 4.048; 7.21 4.178; 7.71 4.216; 8.21 4.228; 8.71 4.232; 9.21 4.233; 9.71 4.234; 10.21 4.235; 10.71 4.235; 11.21 4.236; 11.71 4.236; 12.21 4.236
```

The vacuum level, read 1.5 Å from the cell's edge, is 5.039 eV below the slab and 4.236 above it. It changes by 0.001 eV over the next 0.7 Å inward.

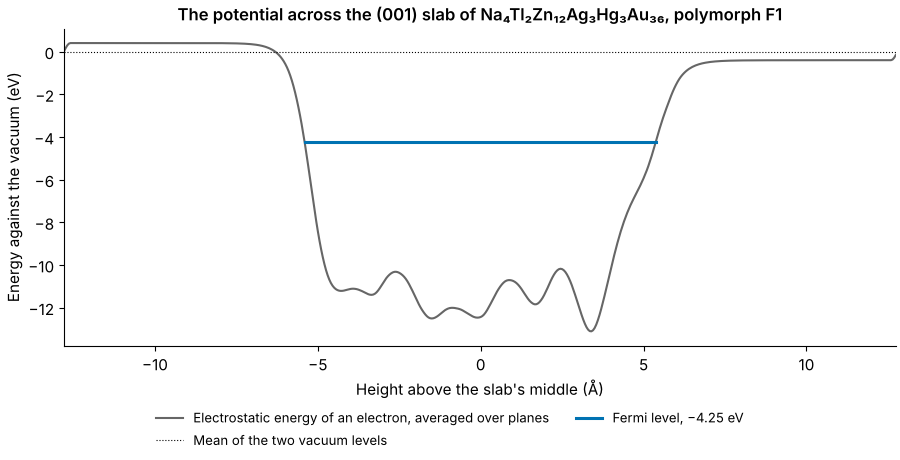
The potential across the (001) slab in r²SCAN+rVV10, with its Fermi level. The step at the cell's edge is the dipole correction.

At each point of the relaxation the driver returned the mean vacuum level and the Fermi level, in eV.

| Point | Vacuum | Fermi level | Difference |
| --- | --- | --- | --- |
| 1 | 4.639 | 0.385 | 4.254 |
| 2 | 4.637 | 0.391 | 4.246 |

```
 E-fermi :   0.3912     XC(G=0):  -6.1117     alpha+bet : -4.5193
```

The slab's Fermi level is 0.391 eV, so its work function is 4.65 and 3.84 eV below and above.

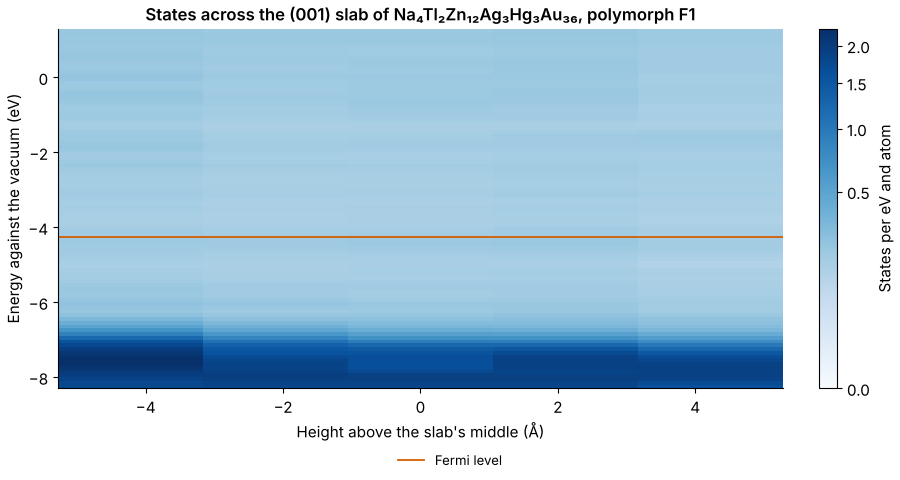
The density of states in slices across the (001) slab in r²SCAN+rVV10, counting only what lies within the atoms' spheres, with each atom shared between its two nearest slices. It comes from a 4×3×1 mesh with each level broadened by a Gaussian of 0.1 eV, so edges are blurred and a wide band can show false dips. The colour scale is stretched at its low end, so that faint states show.

## The (0 1 −1) face of F1-554

The slab has 120 atoms in 2 repeats of the crystal, and as cut is 12.3 Å thick. No thicker one was run in DFT.

This is VASP's electrostatic energy of an electron, averaged over planes, on the slab's own zero. Each pair is a height above the slab's middle in Å and the energy in eV.

```
−13.08 6.460; −12.58 6.460; −12.08 6.460; −11.58 6.459; −11.08 6.459; −10.58 6.459; −10.08 6.458; −9.58 6.455; −9.08 6.443; −8.58 6.398; −8.08 6.221; −7.58 5.517; −7.08 2.870; −6.58 −4.755; −6.08 −13.120; −5.58 −9.778; −5.08 −0.145; −4.58 1.805; −4.08 −6.252; −3.58 −13.790; −3.08 −8.272; −2.58 0.856; −2.08 0.031; −1.58 −9.362; −1.08 −13.048; −0.58 −4.868; −0.08 1.674; 0.42 −2.371; 0.92 −12.699; 1.42 −12.950; 1.92 −2.724; 2.42 1.814; 2.92 −4.414; 3.42 −13.301; 3.92 −9.964; 4.42 −0.029; 4.92 1.518; 5.42 −6.396; 5.92 −12.416; 6.42 −6.683; 6.92 1.580; 7.42 4.621; 7.92 5.655; 8.42 5.947; 8.92 6.027; 9.42 6.050; 9.92 6.056; 10.42 6.058; 10.92 6.059; 11.42 6.060; 11.92 6.060; 12.42 6.060; 12.92 6.060
```

The vacuum level, read 1.5 Å from the cell's edge, is 6.460 eV below the slab and 6.060 above it. It changes by 0.001 eV over the next 0.7 Å inward.

At each point of the relaxation the driver returned the mean vacuum level and the Fermi level, in eV.

| Point | Vacuum | Fermi level | Difference |
| --- | --- | --- | --- |
| 1 | 6.262 | 1.665 | 4.597 |
| 2 | 6.260 | 1.678 | 4.582 |

```
 E-fermi :   1.6776     XC(G=0):  -7.6567     alpha+bet : -5.9006
```

The slab's Fermi level is 1.678 eV, so its work function is 4.78 and 4.38 eV below and above.

## Result and limits

In r²SCAN+rVV10 the work function is 5.03 and 3.79 eV on the two sides of (110), 3.70 and 3.77 eV on the two sides of (010) and 4.65 and 3.84 eV on the two sides of (001). The faces are clean and in vacuum. Water, adsorbates or another termination add dipoles, which would move these levels. Spin–orbit coupling is left out. (110) is at PET-MAD's geometry, and has no error bar.
